# Polymorphs under pressure: Y2V4Cu3O16, polymorph S4

DFT here is VASP in r²SCAN+rVV10.

The nominal charges in Y2V4Cu3O16 are Y +3, V +5, Cu +2 and O -2.

## The polymorphs of Y2V4Cu3O16 under pressure

Pressure favours the denser polymorph, since its free energy rises at a rate equal to its volume. All are counted from S4, which has the lowest free energy at 300 K among those calculated in DFT, though it need not have the lowest static energy. To first order, one that lies ΔF above it and differs in volume by ΔV overtakes it at P = −ΔF/ΔV, where one GPa times one Å³ is 6.2415 meV. The static energy ΔE gives a second estimate, without vibrations or the orderings' entropy.

No new runs are needed for this. A static energy is that of the polymorph's lowest state, as it was relaxed for the ranking in r²SCAN+rVV10 without a U and with spins started parallel, with no spin–orbit coupling, and a volume is the mean over its states by their shares at 300 K. The free energies are those of the polymorphs' ranking, which adds the learned potential's harmonic vibrations and the orderings' entropy to DFT's energies. A relaxation settles a volume only roughly, so a ΔV within a chosen 0.5%, here 0.058 Å³/atom, is taken to leave the crossing unresolved.

| polymorph | volume (Å³/atom) | ΔV (Å³/atom) | ΔF at 300 K (meV/atom) | static ΔE (meV/atom) | crossing at 300 K (GPa) | static crossing (GPa) |
| --- | --- | --- | --- | --- | --- | --- |
| S4 | 11.595 | 0.000 | 0.00 | 0.00 | — | — |
| S5 | 11.551 | -0.044 | +0.50 | +0.18 | unresolved | unresolved |
| S1 | 11.572 | -0.023 | +0.69 | +0.78 | unresolved | unresolved |
| S3 | 11.590 | -0.005 | +0.93 | +0.63 | unresolved | unresolved |
| S7 | 11.633 | +0.038 | +1.73 | +1.46 | unresolved | unresolved |
| S8 | 11.736 | +0.141 | +2.08 | +2.21 | none | none |
| S6 | 11.601 | +0.006 | +2.53 | +2.33 | unresolved | unresolved |
| S2 | 12.177 | +0.582 | +5.61 | +6.34 | none | none |
| S9 | 12.595 | +1.000 | +5.96 | +7.50 | none | none |
| S155 | 12.266 | +0.671 | +43.97 | +45.23 | none | none |

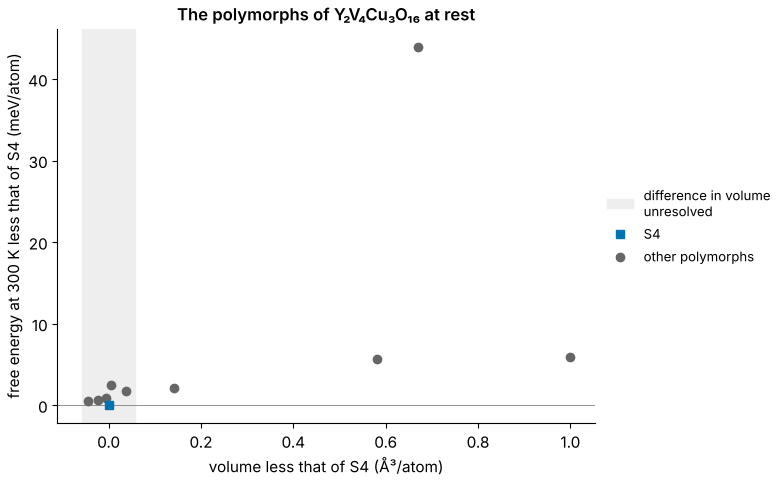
Each polymorph's free energy at 300 K against its static volume, both counted from those of S4. Pressure favours the points to the left.

First order neglects that two polymorphs may compress differently, so it holds only at a pressure that is small beside the bulk modulus. That of S4 is 127.9 GPa, and the order is followed to a fifth of it, 25.6 GPa. No polymorph that is more than 0.5% denser overtakes S4 at 300 K up to 25.6 GPa. Allowing for a volume that is up to 0.058 Å³/atom smaller than calculated, S5, S1, S3, S7 and S6 might overtake S4 below 25.6 GPa.

### How far to trust it

The thermal terms are the learned potential's and harmonic, which is poor for a polymorph with soft modes, and nothing here measures their error. The volumes are static ones at rest, so thermal expansion is left out. Only polymorphs that were calculated in DFT are compared, so a denser one that is high at rest would be missed, and so would decomposition into other compounds. The first-order comparison has no U, whose effect on that order wasn't calculated.
